# Valence photoemission: Y2Ta2Po, polymorph S1

Y2Ta2Po is treated as an alloy, with no charges.

An X-ray ejects a valence electron from close to a nucleus, where its orbital is much as in the free atom. So the spectrum is the density of filled states, with each element's s, p, d and f parts weighted by that atomic shell's cross-section: I(E) = Σ (σ/s) × D(E), with s the share that is explained below. The weights fall at different rates as the photons harden, so two photon energies tell the orbitals apart.

The states are from r²SCAN, at a cutoff of 500 eV, on the structure that r²SCAN+rVV10 relaxed, and are repeated in LAK, a meta-GGA of another design, for an error bar. Their energies are Kohn–Sham levels, which put localised bands at too small a binding energy. Spin–orbit splitting, satellites, lifetimes and the angle of emission are left out. Spectra are broadened to 0.6 eV at half height.

A cross-section is for a whole electron, while D(E) counts only the part of each state that lies inside the atoms' spheres. So each cross-section is divided by the share of the free atom's orbital that lies inside the same sphere. That is rough where the share is small, as for a cation's empty outer shells.

Nothing bound by more than 34 eV is shown. That limit cuts through these bands, whose peaks may be missing or too low: Ta p in S1, Ta p in Ta. The line of Ta 4f is missing too, since that shell is frozen, though it would lie among these bands and could be the tallest.

Polymorph S1 has the space group Cmcm and 10 atoms in its cell. Taken as metals: Y2Ta2Po, Y8Po3, Ta, YPo.

For reference, Y8Po3, Ta and YPo are relaxed in the same way and put through the same calculation. They made up the lowest mixture of competing phases at 0 K in the learned potential of the structure search. DFT may favour another mixture, so a sample that split could hold other phases, with other spectra.

The cross-sections are calculated for free atoms in their ground configurations, in the Hartree–Fock–Slater model, without relativity. For each electron of a shell l they are σ = (4π²αω/3)[l R(l − 1)² + (l + 1) R(l + 1)²]/(2l + 1), with R the radial dipole integral to the continuum. Each orbital is given the cross-section of the element's outermost shell of that kind. Where the filled s or p shell beneath is in the valence too, states within 6 eV of that deep band's peak are given the deep shell's cross-section instead. A d or f part with no such shell in the valence is mostly the neighbours' tails, and gets no weight.

| Shell | Level in the free atom (eV) | Barns per electron at 1.5 keV | Barns per electron at 6 keV | Radius set for the sphere (Å) | Share inside it |
| --- | --- | --- | --- | --- | --- |
| Y 5s | -5.5 | 206 | 13 | 1.45 | 0.189 |
| Y 5p | -3.1 | 89.2 | 2.83 | 1.45 | 0.0513 |
| Y 4p | -32.6 | 2000 | 63.6 | 1.45 | 0.981 |
| Y 4d | -5.6 | 428 | 3.37 | 1.45 | 0.743 |
| Ta 6s | -6.4 | 252 | 19.2 | 1.45 | 0.276 |
| Ta 6p | -3.3 | 106 | 7.02 | 1.45 | 0.0776 |
| Ta 5d | -8.0 | 1380 | 42.3 | 1.45 | 0.845 |
| Po 6s | -16.3 | 754 | 58.8 | 1.4 | 0.744 |
| Po 6p | -8.2 | 527 | 38.9 | 1.4 | 0.525 |
| Po 5d | -44.8 | 4730 | 197 | 1.4 | 0.996 |

## Y2Ta2Po, polymorph S1

In r²SCAN, on a 9×6×4 mesh, the Fermi level is at 5.4069 eV. The settings and the last cycles are below, and then, as a sample of VASP's projections, those of the highest filled band at the first k-point. The atoms are 4 Y, 4 Ta, 2 Po, in that order.

```
ENCUT = 500
ISMEAR = 0
SIGMA = 0.1
METAGGA = R2SCAN
LORBIT = 1
RWIGS = 1.45 1.45 1.4

       N       E                     dE             d eps       ncg     rms          rms(c)
DAV:  24    -0.407526703141E+03    0.81014E-04   -0.53587E-04 16360   0.955E-02    0.462E-01
DAV:  25    -0.407526708907E+03   -0.57666E-05   -0.44860E-05 11336   0.308E-02
   1 F= -.40752671E+03 E0= -.40750170E+03  d E =-.500271E-01

band    66 # energy    5.40336791 # occ.  1.04030712
ion      s     py     pz     px    dxy    dyz    dz2    dxz  x2-y2  fy3x2   fxyz   fyz2    fz3   fxz2   fzx2    fx3    tot
    1  0.000  0.000  0.000  0.000  0.000  0.000  0.000  0.047  0.000  0.000  0.000  0.000  0.000  0.000  0.000  0.000  0.048
    2  0.000  0.000  0.000  0.000  0.000  0.000  0.000  0.047  0.000  0.000  0.000  0.000  0.000  0.000  0.000  0.000  0.048
    3  0.000  0.000  0.000  0.000  0.000  0.000  0.000  0.026  0.000  0.000  0.000  0.000  0.000  0.000  0.000  0.000  0.026
    4  0.000  0.000  0.000  0.000  0.000  0.000  0.000  0.026  0.000  0.000  0.000  0.000  0.000  0.000  0.000  0.000  0.026
    5  0.000  0.000  0.000  0.037  0.000  0.000  0.000  0.000  0.000  0.000  0.002  0.000  0.000  0.000  0.000  0.000  0.040
    6  0.000  0.000  0.000  0.037  0.000  0.000  0.000  0.000  0.000  0.000  0.002  0.000  0.000  0.000  0.000  0.000  0.040
    7  0.000  0.000  0.000  0.000  0.000  0.000  0.000  0.225  0.000  0.000  0.000  0.000  0.000  0.000  0.000  0.000  0.225
    8  0.000  0.000  0.000  0.000  0.000  0.000  0.000  0.225  0.000  0.000  0.000  0.000  0.000  0.000  0.000  0.000  0.225
    9  0.000  0.000  0.000  0.000  0.000  0.000  0.000  0.000  0.000  0.000  0.000  0.000  0.000  0.000  0.000  0.000  0.001
   10  0.000  0.000  0.000  0.000  0.000  0.000  0.000  0.000  0.000  0.000  0.000  0.000  0.000  0.000  0.000  0.000  0.001
tot    0.000  0.000  0.000  0.075  0.000  0.000  0.000  0.597  0.000  0.000  0.006  0.000  0.000  0.001  0.000  0.001  0.679
```

In LAK, on a 9×6×4 mesh, the Fermi level is at 5.6300 eV. The settings and the last cycles are below, and then, as a sample of VASP's projections, those of the highest filled band at the first k-point. The atoms are 4 Y, 4 Ta, 2 Po, in that order.

```
ENCUT = 500
ISMEAR = 0
SIGMA = 0.1
METAGGA = LAK
LORBIT = 1
RWIGS = 1.45 1.45 1.4

       N       E                     dE             d eps       ncg     rms          rms(c)
DAV:  14     0.352523663571E+03    0.46511E-04   -0.40890E-04 13784   0.795E-02    0.993E-02
DAV:  15     0.352523662232E+03   -0.13394E-05   -0.44647E-05 11400   0.390E-02
   1 F= 0.35252366E+03 E0= 0.35254691E+03  d E =-.464956E-01

band    66 # energy    5.61049674 # occ.  1.21759216
ion      s     py     pz     px    dxy    dyz    dz2    dxz  x2-y2  fy3x2   fxyz   fyz2    fz3   fxz2   fzx2    fx3    tot
    1  0.000  0.000  0.000  0.000  0.000  0.000  0.000  0.046  0.000  0.000  0.000  0.000  0.000  0.000  0.000  0.000  0.046
    2  0.000  0.000  0.000  0.000  0.000  0.000  0.000  0.046  0.000  0.000  0.000  0.000  0.000  0.000  0.000  0.000  0.046
    3  0.000  0.000  0.000  0.000  0.000  0.000  0.000  0.024  0.000  0.000  0.000  0.000  0.000  0.000  0.000  0.000  0.024
    4  0.000  0.000  0.000  0.000  0.000  0.000  0.000  0.024  0.000  0.000  0.000  0.000  0.000  0.000  0.000  0.000  0.024
    5  0.000  0.000  0.000  0.038  0.000  0.000  0.000  0.000  0.000  0.000  0.002  0.000  0.000  0.000  0.000  0.000  0.041
    6  0.000  0.000  0.000  0.038  0.000  0.000  0.000  0.000  0.000  0.000  0.002  0.000  0.000  0.000  0.000  0.000  0.041
    7  0.000  0.000  0.000  0.000  0.000  0.000  0.000  0.226  0.000  0.000  0.000  0.000  0.000  0.000  0.000  0.000  0.226
    8  0.000  0.000  0.000  0.000  0.000  0.000  0.000  0.226  0.000  0.000  0.000  0.000  0.000  0.000  0.000  0.000  0.226
    9  0.000  0.000  0.000  0.000  0.000  0.000  0.000  0.000  0.000  0.000  0.000  0.000  0.000  0.000  0.000  0.000  0.001
   10  0.000  0.000  0.000  0.000  0.000  0.000  0.000  0.000  0.000  0.000  0.000  0.000  0.000  0.000  0.000  0.000  0.001
tot    0.000  0.000  0.000  0.077  0.000  0.000  0.000  0.592  0.000  0.000  0.006  0.000  0.000  0.001  0.000  0.001  0.676
```

The filled states of r²SCAN, per eV and atom, summed from VASP's projections with a Gaussian of standard deviation 0.15 eV, and the two spectra in barns per eV and atom, are below. Rows with next to no filled states are left out.

| Binding energy (eV) | Y s | Y p | Y d | Ta s | Ta p | Ta d | Ta f | Po s | Po p | Po d | At 1.5 keV | At 6 keV |
| --- | --- | --- | --- | --- | --- | --- | --- | --- | --- | --- | --- | --- |
| -0.4 | 0.000 | 0.000 | 0.001 | 0.000 | 0.000 | 0.003 | 0.000 | 0.000 | 0.000 | 0.000 | 43.7 | 1.44 |
| -0.2 | 0.000 | 0.002 | 0.015 | 0.001 | 0.006 | 0.037 | 0.001 | 0.000 | 0.001 | 0.000 | 141 | 4.68 |
| 0.0 | 0.002 | 0.007 | 0.056 | 0.003 | 0.024 | 0.140 | 0.003 | 0.000 | 0.004 | 0.000 | 294 | 9.83 |
| 0.2 | 0.004 | 0.011 | 0.082 | 0.004 | 0.035 | 0.205 | 0.004 | 0.000 | 0.008 | 0.001 | 450 | 15.2 |
| 0.4 | 0.006 | 0.013 | 0.090 | 0.005 | 0.041 | 0.243 | 0.004 | 0.000 | 0.017 | 0.001 | 593 | 20.1 |
| 0.6 | 0.007 | 0.015 | 0.113 | 0.007 | 0.048 | 0.353 | 0.005 | 0.000 | 0.027 | 0.001 | 722 | 24.4 |
| 0.8 | 0.006 | 0.013 | 0.106 | 0.007 | 0.041 | 0.393 | 0.006 | 0.000 | 0.024 | 0.001 | 799 | 27 |
| 1.0 | 0.003 | 0.013 | 0.090 | 0.008 | 0.035 | 0.390 | 0.006 | 0.000 | 0.036 | 0.001 | 832 | 28.4 |
| 1.2 | 0.004 | 0.016 | 0.095 | 0.010 | 0.034 | 0.409 | 0.005 | 0.000 | 0.063 | 0.001 | 848 | 29.6 |
| 1.4 | 0.006 | 0.017 | 0.082 | 0.008 | 0.031 | 0.387 | 0.004 | 0.000 | 0.073 | 0.002 | 839 | 30.2 |
| 1.6 | 0.008 | 0.017 | 0.073 | 0.010 | 0.030 | 0.353 | 0.003 | 0.001 | 0.098 | 0.002 | 803 | 30 |
| 1.8 | 0.009 | 0.016 | 0.068 | 0.012 | 0.025 | 0.301 | 0.003 | 0.001 | 0.119 | 0.002 | 752 | 29.3 |
| 2.0 | 0.009 | 0.017 | 0.064 | 0.014 | 0.021 | 0.264 | 0.002 | 0.001 | 0.137 | 0.002 | 698 | 28.2 |
| 2.2 | 0.010 | 0.014 | 0.057 | 0.016 | 0.019 | 0.242 | 0.002 | 0.002 | 0.131 | 0.002 | 648 | 26.6 |
| 2.4 | 0.010 | 0.011 | 0.047 | 0.017 | 0.018 | 0.233 | 0.002 | 0.002 | 0.105 | 0.001 | 601 | 24.8 |
| 2.6 | 0.011 | 0.009 | 0.041 | 0.028 | 0.020 | 0.225 | 0.002 | 0.002 | 0.090 | 0.001 | 556 | 23.2 |
| 2.8 | 0.010 | 0.008 | 0.036 | 0.046 | 0.022 | 0.186 | 0.001 | 0.003 | 0.078 | 0.001 | 501 | 21.6 |
| 3.0 | 0.009 | 0.007 | 0.028 | 0.045 | 0.017 | 0.142 | 0.001 | 0.004 | 0.070 | 0.001 | 450 | 20.2 |
| 3.2 | 0.010 | 0.009 | 0.029 | 0.043 | 0.014 | 0.130 | 0.001 | 0.003 | 0.095 | 0.001 | 430 | 20.1 |
| 3.4 | 0.011 | 0.011 | 0.035 | 0.061 | 0.015 | 0.133 | 0.001 | 0.003 | 0.110 | 0.001 | 417 | 20.2 |
| 3.6 | 0.009 | 0.009 | 0.031 | 0.055 | 0.012 | 0.099 | 0.001 | 0.002 | 0.101 | 0.001 | 374 | 18.9 |
| 3.8 | 0.009 | 0.009 | 0.027 | 0.037 | 0.008 | 0.052 | 0.000 | 0.002 | 0.122 | 0.001 | 313 | 16.9 |
| 4.0 | 0.010 | 0.009 | 0.021 | 0.032 | 0.008 | 0.029 | 0.000 | 0.002 | 0.119 | 0.001 | 261 | 15 |
| 4.2 | 0.009 | 0.008 | 0.015 | 0.038 | 0.008 | 0.022 | 0.000 | 0.002 | 0.099 | 0.000 | 229 | 13.8 |
| 4.4 | 0.011 | 0.008 | 0.015 | 0.034 | 0.008 | 0.016 | 0.000 | 0.002 | 0.108 | 0.000 | 210 | 13.1 |
| 4.6 | 0.013 | 0.006 | 0.014 | 0.026 | 0.006 | 0.010 | 0.000 | 0.001 | 0.113 | 0.000 | 189 | 12 |
| 4.8 | 0.012 | 0.005 | 0.010 | 0.028 | 0.006 | 0.008 | 0.000 | 0.001 | 0.091 | 0.000 | 154 | 9.92 |
| 5.0 | 0.007 | 0.003 | 0.005 | 0.027 | 0.004 | 0.005 | 0.000 | 0.000 | 0.040 | 0.000 | 109 | 7.06 |
| 5.2 | 0.004 | 0.002 | 0.002 | 0.034 | 0.005 | 0.005 | 0.000 | 0.000 | 0.008 | 0.000 | 72.1 | 4.7 |
| 5.4 | 0.003 | 0.001 | 0.001 | 0.032 | 0.004 | 0.004 | 0.000 | 0.000 | 0.003 | 0.000 | 49.6 | 3.25 |
| 5.6 | 0.002 | 0.001 | 0.001 | 0.017 | 0.002 | 0.002 | 0.000 | 0.000 | 0.001 | 0.000 | 37.6 | 2.48 |
| 5.8 | 0.002 | 0.001 | 0.000 | 0.026 | 0.002 | 0.002 | 0.000 | 0.000 | 0.001 | 0.000 | 36 | 2.41 |
| 6.0 | 0.003 | 0.001 | 0.001 | 0.034 | 0.003 | 0.003 | 0.000 | 0.000 | 0.001 | 0.000 | 36.8 | 2.48 |
| 6.2 | 0.002 | 0.001 | 0.000 | 0.021 | 0.001 | 0.002 | 0.000 | 0.000 | 0.001 | 0.000 | 33.2 | 2.25 |
| 6.4 | 0.002 | 0.001 | 0.000 | 0.025 | 0.001 | 0.002 | 0.000 | 0.000 | 0.001 | 0.000 | 28.1 | 1.92 |
| 6.6 | 0.002 | 0.001 | 0.000 | 0.020 | 0.001 | 0.001 | 0.000 | 0.000 | 0.000 | 0.000 | 20.7 | 1.42 |
| 6.8 | 0.000 | 0.000 | 0.000 | 0.006 | 0.000 | 0.000 | 0.000 | 0.000 | 0.000 | 0.000 | 10.9 | 0.744 |
| 7.0 | 0.000 | 0.000 | 0.000 | 0.001 | 0.000 | 0.000 | 0.000 | 0.000 | 0.000 | 0.000 | 3.64 | 0.25 |
| 12.8 | 0.000 | 0.000 | 0.000 | 0.000 | 0.000 | 0.000 | 0.000 | 0.004 | 0.000 | 0.000 | 43.1 | 3.31 |
| 13.0 | 0.000 | 0.001 | 0.001 | 0.000 | 0.000 | 0.000 | 0.000 | 0.078 | 0.000 | 0.000 | 138 | 10.6 |
| 13.2 | 0.001 | 0.004 | 0.002 | 0.000 | 0.000 | 0.000 | 0.000 | 0.316 | 0.000 | 0.000 | 266 | 20.4 |
| 13.4 | 0.001 | 0.006 | 0.003 | 0.000 | 0.000 | 0.000 | 0.000 | 0.400 | 0.000 | 0.000 | 327 | 25 |
| 13.6 | 0.001 | 0.004 | 0.002 | 0.000 | 0.000 | 0.000 | 0.000 | 0.269 | 0.000 | 0.000 | 284 | 21.7 |
| 13.8 | 0.001 | 0.003 | 0.001 | 0.000 | 0.000 | 0.000 | 0.000 | 0.181 | 0.000 | 0.000 | 201 | 15.3 |
| 14.0 | 0.001 | 0.002 | 0.000 | 0.000 | 0.000 | 0.000 | 0.000 | 0.116 | 0.000 | 0.000 | 122 | 9.34 |
| 14.2 | 0.000 | 0.001 | 0.000 | 0.000 | 0.000 | 0.000 | 0.000 | 0.037 | 0.000 | 0.000 | 58.3 | 4.46 |
| 14.4 | 0.000 | 0.000 | 0.000 | 0.000 | 0.000 | 0.000 | 0.000 | 0.003 | 0.000 | 0.000 | 19 | 1.45 |
| 22.8 | 0.000 | 0.002 | 0.000 | 0.000 | 0.000 | 0.000 | 0.000 | 0.000 | 0.000 | 0.000 | 267 | 8.52 |
| 23.0 | 0.000 | 0.126 | 0.000 | 0.000 | 0.000 | 0.000 | 0.000 | 0.000 | 0.000 | 0.000 | 1190 | 37.9 |
| 23.2 | 0.000 | 1.400 | 0.000 | 0.000 | 0.000 | 0.000 | 0.000 | 0.000 | 0.000 | 0.001 | 3020 | 96.3 |
| 23.4 | 0.000 | 3.051 | 0.000 | 0.000 | 0.001 | 0.001 | 0.000 | 0.001 | 0.001 | 0.002 | 4750 | 152 |
| 23.6 | 0.000 | 2.590 | 0.000 | 0.000 | 0.001 | 0.000 | 0.000 | 0.001 | 0.001 | 0.001 | 5310 | 169 |
| 23.8 | 0.000 | 2.944 | 0.000 | 0.000 | 0.001 | 0.000 | 0.000 | 0.001 | 0.001 | 0.001 | 4550 | 145 |
| 24.0 | 0.000 | 1.135 | 0.000 | 0.000 | 0.000 | 0.000 | 0.000 | 0.001 | 0.000 | 0.000 | 2740 | 87.3 |
| 24.2 | 0.000 | 0.090 | 0.000 | 0.000 | 0.000 | 0.000 | 0.000 | 0.000 | 0.000 | 0.000 | 1010 | 32.4 |
| 24.4 | 0.000 | 0.001 | 0.000 | 0.000 | 0.000 | 0.000 | 0.000 | 0.000 | 0.000 | 0.000 | 216 | 6.88 |
| 28.8 | 0.000 | 0.000 | 0.000 | 0.000 | 0.000 | 0.000 | 0.000 | 0.000 | 0.000 | 0.022 | 2150 | 89.6 |
| 29.0 | 0.000 | 0.000 | 0.000 | 0.000 | 0.000 | 0.000 | 0.000 | 0.000 | 0.000 | 0.729 | 7310 | 304 |
| 29.2 | 0.000 | 0.001 | 0.000 | 0.000 | 0.000 | 0.000 | 0.000 | 0.000 | 0.000 | 4.158 | 13500 | 561 |
| 29.4 | 0.000 | 0.001 | 0.000 | 0.000 | 0.000 | 0.000 | 0.000 | 0.000 | 0.000 | 4.153 | 13500 | 561 |
| 29.6 | 0.000 | 0.000 | 0.000 | 0.000 | 0.000 | 0.000 | 0.000 | 0.000 | 0.000 | 0.726 | 7300 | 304 |
| 29.8 | 0.000 | 0.000 | 0.000 | 0.000 | 0.000 | 0.000 | 0.000 | 0.000 | 0.000 | 0.022 | 2140 | 89.3 |
| 34.0 | 0.000 | 0.000 | 0.000 | 0.000 | 0.014 | 0.000 | 0.000 | 0.000 | 0.000 | 0.000 | 7.68 | 0.508 |

The peaks at 1.5 keV are below. A peak's place in LAK is the energy that has the same share of the electrons above it.

| Phase | Binding energy (eV) | In LAK (eV) | Height (b/eV per atom) | Made of |
| --- | --- | --- | --- | --- |
| S1 | 1.2 ± <0.1 | 1.2 | 848 | Ta d 76% |
| S1 | 13.4 ± 0.1 | 13.5 | 327 | Po s 97% |
| S1 | 23.6 ± 0.1 | 23.7 | 5310 | Y p 100% |
| S1 | 29.3 ± 0.4 | 29.7 | 14500 | Po d 100% |

## Y8Po3, a competing phase

In r²SCAN, on a 9×3×2 mesh, the Fermi level is at 3.9026 eV. The settings and the last cycles are below, and then, as a sample of VASP's projections, those of the highest filled band at the first k-point. The atoms are 32 Y, 12 Po, in that order.

```
ENCUT = 500
ISMEAR = 0
SIGMA = 0.1
METAGGA = R2SCAN
LORBIT = 1
RWIGS = 1.45 1.4

       N       E                     dE             d eps       ncg     rms          rms(c)
DAV:  27    -0.139114473674E+04   -0.13400E-03   -0.17436E-03 24792   0.694E-02    0.101E-01
DAV:  28    -0.139114474786E+04   -0.11123E-04   -0.11254E-04 15336   0.368E-02
   1 F= -.13911447E+04 E0= -.13910510E+04  d E =-.187468E+00

band   279 # energy    3.65935175 # occ.  1.99941801
ion      s     py     pz     px    dxy    dyz    dz2    dxz  x2-y2  fy3x2   fxyz   fyz2    fz3   fxz2   fzx2    fx3    tot
    1  0.000  0.000  0.000  0.000  0.000  0.000  0.004  0.000  0.008  0.000  0.000  0.000  0.000  0.000  0.000  0.000  0.013
    2  0.000  0.000  0.000  0.000  0.000  0.000  0.004  0.000  0.007  0.000  0.000  0.000  0.000  0.000  0.000  0.000  0.012
    3  0.000  0.000  0.001  0.000  0.000  0.000  0.000  0.001  0.000  0.000  0.000  0.000  0.000  0.000  0.000  0.000  0.002
    4  0.000  0.000  0.001  0.000  0.000  0.000  0.000  0.001  0.000  0.000  0.000  0.000  0.000  0.000  0.000  0.000  0.002
    5  0.000  0.000  0.000  0.000  0.000  0.000  0.000  0.000  0.001  0.000  0.000  0.000  0.000  0.000  0.000  0.000  0.002
    6  0.000  0.000  0.000  0.000  0.000  0.000  0.000  0.000  0.001  0.000  0.000  0.000  0.000  0.000  0.000  0.000  0.002
    7  0.000  0.000  0.000  0.000  0.000  0.000  0.000  0.001  0.006  0.000  0.000  0.000  0.000  0.000  0.000  0.000  0.008
    8  0.000  0.000  0.000  0.000  0.000  0.000  0.000  0.001  0.006  0.000  0.000  0.000  0.000  0.000  0.000  0.000  0.007
    9  0.000  0.000  0.000  0.000  0.000  0.000  0.001  0.004  0.003  0.000  0.000  0.000  0.000  0.000  0.000  0.000  0.008
   10  0.000  0.000  0.000  0.000  0.000  0.000  0.001  0.004  0.003  0.000  0.000  0.000  0.000  0.000  0.000  0.000  0.009
   11  0.000  0.000  0.000  0.000  0.000  0.000  0.010  0.000  0.002  0.000  0.000  0.000  0.000  0.000  0.000  0.000  0.013
   12  0.000  0.000  0.000  0.000  0.000  0.000  0.009  0.000  0.001  0.000  0.000  0.000  0.000  0.000  0.000  0.000  0.011
   13  0.000  0.000  0.000  0.002  0.000  0.000  0.006  0.000  0.003  0.000  0.000  0.000  0.000  0.000  0.000  0.000  0.012
   14  0.000  0.000  0.000  0.002  0.000  0.000  0.007  0.000  0.004  0.000  0.000  0.000  0.000  0.000  0.000  0.000  0.014
   15  0.000  0.000  0.000  0.000  0.000  0.000  0.000  0.000  0.011  0.000  0.000  0.000  0.000  0.000  0.000  0.000  0.012
   16  0.000  0.000  0.000  0.000  0.000  0.000  0.000  0.000  0.013  0.000  0.000  0.000  0.000  0.000  0.000  0.000  0.014
   17  0.000  0.000  0.000  0.000  0.000  0.000  0.000  0.000  0.007  0.000  0.000  0.000  0.000  0.000  0.000  0.000  0.008
   18  0.000  0.000  0.000  0.000  0.000  0.000  0.000  0.000  0.007  0.000  0.000  0.000  0.000  0.000  0.000  0.000  0.008
   19  0.001  0.000  0.000  0.000  0.000  0.000  0.003  0.012  0.019  0.000  0.000  0.000  0.000  0.000  0.000  0.000  0.036
   20  0.001  0.000  0.000  0.000  0.000  0.000  0.003  0.014  0.021  0.000  0.000  0.000  0.000  0.000  0.000  0.000  0.039
   21  0.000  0.000  0.000  0.000  0.000  0.000  0.002  0.000  0.001  0.000  0.000  0.000  0.000  0.000  0.000  0.000  0.004
   22  0.000  0.000  0.000  0.000  0.000  0.000  0.002  0.000  0.001  0.000  0.000  0.000  0.000  0.000  0.000  0.000  0.004
   23  0.002  0.000  0.000  0.000  0.000  0.000  0.009  0.017  0.001  0.000  0.000  0.000  0.000  0.000  0.000  0.000  0.029
   24  0.001  0.000  0.000  0.000  0.000  0.000  0.010  0.016  0.001  0.000  0.000  0.000  0.000  0.000  0.000  0.000  0.028
   25  0.000  0.000  0.000  0.001  0.000  0.000  0.002  0.006  0.014  0.000  0.000  0.000  0.000  0.000  0.000  0.000  0.022
   26  0.000  0.000  0.000  0.001  0.000  0.000  0.001  0.005  0.013  0.000  0.000  0.000  0.000  0.000  0.000  0.000  0.021
   27  0.000  0.000  0.000  0.000  0.000  0.000  0.000  0.000  0.001  0.000  0.000  0.000  0.000  0.000  0.000  0.000  0.002
   28  0.000  0.000  0.000  0.000  0.000  0.000  0.000  0.000  0.001  0.000  0.000  0.000  0.000  0.000  0.000  0.000  0.002
   29  0.000  0.000  0.001  0.000  0.000  0.000  0.006  0.000  0.002  0.000  0.000  0.000  0.000  0.000  0.000  0.000  0.009
   30  0.000  0.000  0.001  0.000  0.000  0.000  0.007  0.000  0.002  0.000  0.000  0.000  0.000  0.000  0.000  0.000  0.010
   31  0.000  0.000  0.000  0.001  0.000  0.000  0.001  0.002  0.001  0.000  0.000  0.000  0.000  0.000  0.000  0.000  0.005
   32  0.000  0.000  0.000  0.001  0.000  0.000  0.001  0.002  0.001  0.000  0.000  0.000  0.000  0.000  0.000  0.000  0.006
   33  0.000  0.000  0.000  0.004  0.000  0.000  0.000  0.001  0.000  0.000  0.000  0.000  0.000  0.000  0.000  0.000  0.007
   34  0.000  0.000  0.000  0.004  0.000  0.000  0.000  0.001  0.000  0.000  0.000  0.000  0.000  0.000  0.000  0.000  0.007
   35  0.000  0.000  0.000  0.000  0.000  0.000  0.000  0.000  0.001  0.000  0.000  0.000  0.000  0.000  0.000  0.000  0.001
   36  0.000  0.000  0.000  0.000  0.000  0.000  0.000  0.000  0.001  0.000  0.000  0.000  0.000  0.000  0.000  0.000  0.001
   37  0.000  0.000  0.003  0.001  0.000  0.000  0.000  0.000  0.000  0.000  0.000  0.000  0.000  0.000  0.000  0.000  0.005
   38  0.000  0.000  0.003  0.001  0.000  0.000  0.000  0.000  0.000  0.000  0.000  0.000  0.000  0.000  0.000  0.000  0.005
   39  0.000  0.000  0.004  0.001  0.000  0.000  0.000  0.000  0.000  0.000  0.000  0.000  0.000  0.000  0.000  0.000  0.005
   40  0.000  0.000  0.004  0.001  0.000  0.000  0.000  0.000  0.000  0.000  0.000  0.000  0.000  0.000  0.000  0.000  0.006
   41  0.000  0.000  0.000  0.000  0.000  0.000  0.000  0.001  0.000  0.000  0.000  0.000  0.000  0.000  0.000  0.000  0.003
   42  0.000  0.000  0.000  0.000  0.000  0.000  0.000  0.001  0.000  0.000  0.000  0.000  0.000  0.000  0.000  0.000  0.003
   43  0.000  0.000  0.000  0.000  0.000  0.000  0.000  0.000  0.000  0.000  0.000  0.000  0.000  0.000  0.000  0.000  0.001
   44  0.000  0.000  0.000  0.000  0.000  0.000  0.000  0.000  0.000  0.000  0.000  0.000  0.000  0.000  0.000  0.000  0.001
tot    0.011  0.000  0.022  0.024  0.000  0.000  0.096  0.095  0.165  0.000  0.000  0.000  0.002  0.001  0.001  0.002  0.418
```

In LAK, on a 9×3×2 mesh, the Fermi level is at 4.0891 eV. The settings and the last cycles are below, and then, as a sample of VASP's projections, those of the highest filled band at the first k-point. The atoms are 32 Y, 12 Po, in that order.

```
ENCUT = 500
ISMEAR = 0
SIGMA = 0.1
METAGGA = LAK
LORBIT = 1
RWIGS = 1.45 1.4

       N       E                     dE             d eps       ncg     rms          rms(c)
DAV:  28     0.115281106080E+04   -0.13765E-03   -0.49552E-05 11680   0.338E-02    0.388E-02
DAV:  29     0.115281107680E+04    0.15999E-04   -0.22568E-05 11280   0.254E-02
   1 F= 0.11528111E+04 E0= 0.11528952E+04  d E =-.168332E+00

band   279 # energy    3.82721463 # occ.  1.99978734
ion      s     py     pz     px    dxy    dyz    dz2    dxz  x2-y2  fy3x2   fxyz   fyz2    fz3   fxz2   fzx2    fx3    tot
    1  0.000  0.000  0.000  0.000  0.000  0.000  0.004  0.000  0.008  0.000  0.000  0.000  0.000  0.000  0.000  0.000  0.012
    2  0.000  0.000  0.000  0.000  0.000  0.000  0.003  0.000  0.008  0.000  0.000  0.000  0.000  0.000  0.000  0.000  0.012
    3  0.000  0.000  0.000  0.000  0.000  0.000  0.000  0.000  0.000  0.000  0.000  0.000  0.000  0.000  0.000  0.000  0.001
    4  0.000  0.000  0.001  0.000  0.000  0.000  0.000  0.001  0.000  0.000  0.000  0.000  0.000  0.000  0.000  0.000  0.002
    5  0.000  0.000  0.000  0.000  0.000  0.000  0.000  0.000  0.000  0.000  0.000  0.000  0.000  0.000  0.000  0.000  0.001
    6  0.000  0.000  0.000  0.000  0.000  0.000  0.000  0.000  0.002  0.000  0.000  0.000  0.000  0.000  0.000  0.000  0.003
    7  0.000  0.000  0.000  0.000  0.000  0.000  0.000  0.001  0.005  0.000  0.000  0.000  0.000  0.000  0.000  0.000  0.006
    8  0.000  0.000  0.000  0.000  0.000  0.000  0.000  0.001  0.007  0.000  0.000  0.000  0.000  0.000  0.000  0.000  0.008
    9  0.000  0.000  0.000  0.000  0.000  0.000  0.002  0.005  0.003  0.000  0.000  0.000  0.000  0.000  0.000  0.000  0.011
   10  0.000  0.000  0.000  0.000  0.000  0.000  0.001  0.003  0.002  0.000  0.000  0.000  0.000  0.000  0.000  0.000  0.006
   11  0.000  0.000  0.000  0.000  0.000  0.000  0.009  0.000  0.002  0.000  0.000  0.000  0.000  0.000  0.000  0.000  0.012
   12  0.000  0.000  0.000  0.000  0.000  0.000  0.010  0.000  0.001  0.000  0.000  0.000  0.000  0.000  0.000  0.000  0.012
   13  0.000  0.000  0.000  0.002  0.000  0.000  0.005  0.000  0.004  0.000  0.000  0.000  0.000  0.000  0.000  0.000  0.011
   14  0.000  0.000  0.000  0.002  0.000  0.000  0.008  0.000  0.003  0.000  0.000  0.000  0.000  0.000  0.000  0.000  0.015
   15  0.000  0.000  0.000  0.000  0.000  0.000  0.000  0.001  0.009  0.000  0.000  0.000  0.000  0.000  0.000  0.000  0.010
   16  0.000  0.000  0.000  0.000  0.000  0.000  0.000  0.000  0.015  0.000  0.000  0.000  0.000  0.000  0.000  0.000  0.016
   17  0.000  0.000  0.000  0.000  0.000  0.000  0.000  0.000  0.010  0.000  0.000  0.000  0.000  0.000  0.000  0.000  0.011
   18  0.000  0.000  0.000  0.000  0.000  0.000  0.000  0.000  0.005  0.000  0.000  0.000  0.000  0.000  0.000  0.000  0.006
   19  0.001  0.000  0.000  0.000  0.000  0.000  0.003  0.014  0.018  0.000  0.000  0.000  0.000  0.000  0.000  0.000  0.035
   20  0.001  0.000  0.000  0.000  0.000  0.000  0.003  0.011  0.021  0.000  0.000  0.000  0.000  0.000  0.000  0.000  0.036
   21  0.000  0.000  0.000  0.000  0.000  0.000  0.002  0.000  0.000  0.000  0.000  0.000  0.000  0.000  0.000  0.000  0.003
   22  0.000  0.000  0.000  0.000  0.000  0.000  0.002  0.000  0.001  0.000  0.000  0.000  0.000  0.000  0.000  0.000  0.004
   23  0.001  0.000  0.000  0.000  0.000  0.000  0.010  0.016  0.000  0.000  0.000  0.000  0.000  0.000  0.000  0.000  0.029
   24  0.001  0.000  0.000  0.000  0.000  0.000  0.008  0.015  0.001  0.000  0.000  0.000  0.000  0.000  0.000  0.000  0.025
   25  0.000  0.000  0.000  0.001  0.000  0.000  0.002  0.007  0.013  0.000  0.000  0.000  0.000  0.000  0.000  0.000  0.023
   26  0.000  0.000  0.000  0.001  0.000  0.000  0.001  0.004  0.015  0.000  0.000  0.000  0.000  0.000  0.000  0.000  0.022
   27  0.000  0.000  0.000  0.000  0.000  0.000  0.000  0.000  0.001  0.000  0.000  0.000  0.000  0.000  0.000  0.000  0.001
   28  0.000  0.000  0.000  0.000  0.000  0.000  0.000  0.000  0.002  0.000  0.000  0.000  0.000  0.000  0.000  0.000  0.002
   29  0.000  0.000  0.001  0.000  0.000  0.000  0.005  0.000  0.001  0.000  0.000  0.000  0.000  0.000  0.000  0.000  0.008
   30  0.000  0.000  0.001  0.000  0.000  0.000  0.007  0.000  0.003  0.000  0.000  0.000  0.000  0.000  0.000  0.000  0.011
   31  0.000  0.000  0.000  0.001  0.000  0.000  0.001  0.002  0.001  0.000  0.000  0.000  0.000  0.000  0.000  0.000  0.005
   32  0.000  0.000  0.000  0.001  0.000  0.000  0.001  0.002  0.001  0.000  0.000  0.000  0.000  0.000  0.000  0.000  0.005
   33  0.000  0.000  0.000  0.004  0.000  0.000  0.000  0.001  0.000  0.000  0.000  0.000  0.000  0.000  0.000  0.000  0.007
   34  0.000  0.000  0.001  0.004  0.000  0.000  0.000  0.001  0.000  0.000  0.000  0.000  0.000  0.000  0.000  0.000  0.008
   35  0.000  0.000  0.000  0.000  0.000  0.000  0.000  0.000  0.001  0.000  0.000  0.000  0.000  0.000  0.000  0.000  0.001
   36  0.000  0.000  0.000  0.000  0.000  0.000  0.000  0.000  0.001  0.000  0.000  0.000  0.000  0.000  0.000  0.000  0.001
   37  0.000  0.000  0.003  0.001  0.000  0.000  0.000  0.000  0.000  0.000  0.000  0.000  0.000  0.000  0.000  0.000  0.005
   38  0.000  0.000  0.004  0.002  0.000  0.000  0.000  0.000  0.000  0.000  0.000  0.000  0.000  0.000  0.000  0.000  0.007
   39  0.000  0.000  0.004  0.001  0.000  0.000  0.000  0.000  0.000  0.000  0.000  0.000  0.000  0.000  0.000  0.000  0.005
   40  0.000  0.000  0.005  0.001  0.000  0.000  0.000  0.000  0.000  0.000  0.000  0.000  0.000  0.000  0.000  0.000  0.006
   41  0.000  0.000  0.000  0.000  0.000  0.000  0.000  0.001  0.000  0.000  0.000  0.000  0.000  0.000  0.000  0.000  0.002
   42  0.000  0.000  0.000  0.000  0.000  0.000  0.000  0.001  0.000  0.000  0.000  0.000  0.000  0.000  0.000  0.000  0.003
   43  0.000  0.000  0.000  0.000  0.000  0.000  0.000  0.000  0.000  0.000  0.000  0.000  0.000  0.000  0.000  0.000  0.001
   44  0.000  0.000  0.000  0.000  0.000  0.000  0.000  0.001  0.000  0.000  0.000  0.000  0.000  0.000  0.000  0.000  0.002
tot    0.010  0.000  0.023  0.024  0.000  0.000  0.094  0.090  0.166  0.000  0.000  0.000  0.002  0.001  0.001  0.002  0.413
```

The filled states of r²SCAN, per eV and atom, summed from VASP's projections with a Gaussian of standard deviation 0.15 eV, and the two spectra in barns per eV and atom, are below. Rows with next to no filled states are left out.

| Binding energy (eV) | Y s | Y p | Y d | Po s | Po p | Po d | At 1.5 keV | At 6 keV |
| --- | --- | --- | --- | --- | --- | --- | --- | --- |
| -0.4 | 0.000 | 0.000 | 0.002 | 0.000 | 0.000 | 0.000 | 19.8 | 0.415 |
| -0.2 | 0.001 | 0.004 | 0.035 | 0.000 | 0.001 | 0.001 | 71.4 | 1.51 |
| 0.0 | 0.004 | 0.018 | 0.169 | 0.000 | 0.007 | 0.004 | 166 | 3.56 |
| 0.2 | 0.009 | 0.035 | 0.312 | 0.001 | 0.013 | 0.008 | 266 | 5.86 |
| 0.4 | 0.013 | 0.042 | 0.358 | 0.001 | 0.015 | 0.010 | 326 | 7.38 |
| 0.6 | 0.018 | 0.041 | 0.347 | 0.001 | 0.016 | 0.010 | 327 | 7.69 |
| 0.8 | 0.020 | 0.033 | 0.270 | 0.001 | 0.014 | 0.008 | 285 | 7.08 |
| 1.0 | 0.022 | 0.025 | 0.194 | 0.001 | 0.013 | 0.005 | 234 | 6.28 |
| 1.2 | 0.028 | 0.024 | 0.157 | 0.001 | 0.016 | 0.003 | 192 | 5.72 |
| 1.4 | 0.029 | 0.021 | 0.108 | 0.001 | 0.017 | 0.002 | 154 | 5.14 |
| 1.6 | 0.024 | 0.016 | 0.058 | 0.001 | 0.015 | 0.001 | 116 | 4.29 |
| 1.8 | 0.017 | 0.011 | 0.030 | 0.001 | 0.013 | 0.001 | 84.1 | 3.5 |
| 2.0 | 0.014 | 0.008 | 0.020 | 0.001 | 0.016 | 0.000 | 68.1 | 3.2 |
| 2.2 | 0.012 | 0.007 | 0.018 | 0.001 | 0.026 | 0.000 | 65 | 3.41 |
| 2.4 | 0.008 | 0.005 | 0.014 | 0.000 | 0.035 | 0.000 | 71.4 | 4.09 |
| 2.6 | 0.007 | 0.005 | 0.018 | 0.000 | 0.060 | 0.000 | 88.1 | 5.31 |
| 2.8 | 0.006 | 0.004 | 0.022 | 0.000 | 0.076 | 0.000 | 116 | 7.17 |
| 3.0 | 0.004 | 0.005 | 0.029 | 0.001 | 0.113 | 0.000 | 157 | 9.86 |
| 3.2 | 0.004 | 0.008 | 0.043 | 0.001 | 0.181 | 0.001 | 197 | 12.4 |
| 3.4 | 0.005 | 0.008 | 0.037 | 0.001 | 0.165 | 0.001 | 218 | 13.8 |
| 3.6 | 0.006 | 0.012 | 0.034 | 0.002 | 0.171 | 0.001 | 236 | 14.9 |
| 3.8 | 0.007 | 0.016 | 0.039 | 0.002 | 0.205 | 0.001 | 264 | 16.7 |
| 4.0 | 0.010 | 0.018 | 0.041 | 0.002 | 0.223 | 0.001 | 292 | 18.6 |
| 4.2 | 0.016 | 0.020 | 0.043 | 0.003 | 0.246 | 0.000 | 309 | 19.7 |
| 4.4 | 0.018 | 0.018 | 0.039 | 0.003 | 0.235 | 0.000 | 304 | 19.4 |
| 4.6 | 0.018 | 0.016 | 0.032 | 0.002 | 0.205 | 0.000 | 286 | 18.4 |
| 4.8 | 0.022 | 0.014 | 0.028 | 0.002 | 0.201 | 0.000 | 271 | 17.6 |
| 5.0 | 0.028 | 0.014 | 0.025 | 0.002 | 0.202 | 0.000 | 251 | 16.4 |
| 5.2 | 0.026 | 0.010 | 0.019 | 0.001 | 0.160 | 0.000 | 205 | 13.5 |
| 5.4 | 0.018 | 0.006 | 0.011 | 0.001 | 0.099 | 0.000 | 137 | 9.03 |
| 5.6 | 0.007 | 0.002 | 0.004 | 0.000 | 0.040 | 0.000 | 70.5 | 4.67 |
| 5.8 | 0.001 | 0.000 | 0.001 | 0.000 | 0.007 | 0.000 | 26 | 1.73 |
| 13.6 | 0.000 | 0.000 | 0.000 | 0.001 | 0.000 | 0.000 | 30 | 2.29 |
| 13.8 | 0.000 | 0.000 | 0.000 | 0.032 | 0.000 | 0.000 | 131 | 10 |
| 14.0 | 0.000 | 0.005 | 0.002 | 0.282 | 0.000 | 0.000 | 337 | 25.7 |
| 14.2 | 0.002 | 0.013 | 0.005 | 0.689 | 0.000 | 0.000 | 525 | 40.1 |
| 14.4 | 0.003 | 0.012 | 0.003 | 0.606 | 0.000 | 0.000 | 509 | 38.8 |
| 14.6 | 0.002 | 0.005 | 0.001 | 0.254 | 0.000 | 0.000 | 315 | 24 |
| 14.8 | 0.000 | 0.001 | 0.000 | 0.047 | 0.000 | 0.000 | 126 | 9.66 |
| 15.0 | 0.000 | 0.000 | 0.000 | 0.003 | 0.000 | 0.000 | 32.6 | 2.49 |
| 23.0 | 0.000 | 0.025 | 0.000 | 0.000 | 0.000 | 0.000 | 595 | 18.9 |
| 23.2 | 0.000 | 0.490 | 0.000 | 0.000 | 0.000 | 0.000 | 2100 | 67 |
| 23.4 | 0.000 | 2.392 | 0.000 | 0.000 | 0.000 | 0.000 | 4670 | 149 |
| 23.6 | 0.000 | 3.964 | 0.000 | 0.001 | 0.000 | 0.001 | 7190 | 229 |
| 23.8 | 0.000 | 4.388 | 0.000 | 0.001 | 0.000 | 0.001 | 8680 | 277 |
| 24.0 | 0.000 | 5.207 | 0.000 | 0.002 | 0.001 | 0.001 | 8490 | 271 |
| 24.2 | 0.000 | 3.286 | 0.000 | 0.002 | 0.001 | 0.001 | 6140 | 196 |
| 24.4 | 0.000 | 0.811 | 0.000 | 0.001 | 0.000 | 0.000 | 2970 | 94.6 |
| 24.6 | 0.000 | 0.062 | 0.000 | 0.000 | 0.000 | 0.000 | 904 | 28.8 |
| 24.8 | 0.000 | 0.001 | 0.000 | 0.000 | 0.000 | 0.000 | 168 | 5.36 |
| 29.6 | 0.000 | 0.000 | 0.000 | 0.000 | 0.000 | 0.023 | 2140 | 89 |
| 29.8 | 0.000 | 0.000 | 0.000 | 0.000 | 0.000 | 0.659 | 7840 | 327 |
| 30.0 | 0.000 | 0.001 | 0.000 | 0.000 | 0.000 | 4.192 | 16200 | 676 |
| 30.2 | 0.000 | 0.002 | 0.000 | 0.000 | 0.000 | 6.226 | 18900 | 788 |
| 30.4 | 0.000 | 0.001 | 0.000 | 0.000 | 0.000 | 2.118 | 12400 | 517 |
| 30.6 | 0.000 | 0.000 | 0.000 | 0.000 | 0.000 | 0.155 | 4570 | 190 |
| 30.8 | 0.000 | 0.000 | 0.000 | 0.000 | 0.000 | 0.002 | 941 | 39.2 |

The peaks at 1.5 keV are below. A peak's place in LAK is the energy that has the same share of the electrons above it.

| Phase | Binding energy (eV) | In LAK (eV) | Height (b/eV per atom) | Made of |
| --- | --- | --- | --- | --- |
| Y8Po3 | 0.5 ± 0.1 | 0.6 | 333 | Y d 57%, Y p 20%, Po d 13% |
| Y8Po3 | 4.3 ± <0.1 | 4.3 | 309 | Po p 75%, Y p 10% |
| Y8Po3 | 14.3 ± 0.1 | 14.4 | 547 | Po s 96% |
| Y8Po3 | 23.9 ± 0.2 | 24.1 | 8850 | Y p 100% |
| Y8Po3 | 30.2 ± 0.4 | 30.6 | 18900 | Po d 100% |

## Ta, a competing phase

In r²SCAN, on a 16×16×16 mesh, the Fermi level is at 10.4437 eV. The settings and the last cycles are below, and then, as a sample of VASP's projections, those of the highest filled band at the first k-point. The atoms are 1 Ta, in that order.

```
ENCUT = 500
ISMEAR = 0
SIGMA = 0.1
METAGGA = R2SCAN
LORBIT = 1
RWIGS = 1.45

       N       E                     dE             d eps       ncg     rms          rms(c)
DAV:   5    -0.510772348062E+02   -0.11544E-04   -0.21608E-05  4804   0.485E-02    0.155E-01
DAV:   6    -0.510772341422E+02    0.66396E-06   -0.10567E-06  2798   0.113E-02
   1 F= -.51077234E+02 E0= -.51073393E+02  d E =-.768181E-02

band     5 # energy    2.10908491 # occ.  2.00000000
ion      s     py     pz     px    dxy    dyz    dz2    dxz  x2-y2  fy3x2   fxyz   fyz2    fz3   fxz2   fzx2    fx3    tot
    1  0.482  0.000  0.000  0.000  0.000  0.000  0.000  0.000  0.000  0.000  0.000  0.000  0.000  0.000  0.000  0.000  0.482
```

In LAK, on a 16×16×16 mesh, the Fermi level is at 10.7454 eV. The settings and the last cycles are below, and then, as a sample of VASP's projections, those of the highest filled band at the first k-point. The atoms are 1 Ta, in that order.

```
ENCUT = 500
ISMEAR = 0
SIGMA = 0.1
METAGGA = LAK
LORBIT = 1
RWIGS = 1.45

       N       E                     dE             d eps       ncg     rms          rms(c)
DAV:   8     0.451059269912E+02   -0.23710E-05   -0.36532E-07  2324   0.563E-03    0.725E-03
DAV:   9     0.451059269136E+02   -0.77569E-07   -0.53670E-08  2204   0.227E-03
   1 F= 0.45105927E+02 E0= 0.45108761E+02  d E =-.566904E-02

band     5 # energy    2.12086120 # occ.  2.00000000
ion      s     py     pz     px    dxy    dyz    dz2    dxz  x2-y2  fy3x2   fxyz   fyz2    fz3   fxz2   fzx2    fx3    tot
    1  0.477  0.000  0.000  0.000  0.000  0.000  0.000  0.000  0.000  0.000  0.000  0.000  0.000  0.000  0.000  0.000  0.477
```

The filled states of r²SCAN, per eV and atom, summed from VASP's projections with a Gaussian of standard deviation 0.15 eV, and the two spectra in barns per eV and atom, are below. Rows with next to no filled states are left out.

| Binding energy (eV) | Ta s | Ta p | Ta d | Ta f | At 1.5 keV | At 6 keV |
| --- | --- | --- | --- | --- | --- | --- |
| -0.4 | 0.000 | 0.001 | 0.007 | 0.000 | 110 | 3.96 |
| -0.2 | 0.002 | 0.019 | 0.100 | 0.003 | 385 | 13.8 |
| 0.0 | 0.010 | 0.087 | 0.441 | 0.013 | 864 | 31.1 |
| 0.2 | 0.019 | 0.161 | 0.811 | 0.023 | 1330 | 47.8 |
| 0.4 | 0.017 | 0.164 | 0.886 | 0.023 | 1550 | 55.2 |
| 0.6 | 0.012 | 0.134 | 0.829 | 0.019 | 1550 | 54.6 |
| 0.8 | 0.012 | 0.110 | 0.766 | 0.015 | 1530 | 53 |
| 1.0 | 0.012 | 0.107 | 0.880 | 0.017 | 1610 | 54.6 |
| 1.2 | 0.006 | 0.092 | 0.962 | 0.015 | 1740 | 58.5 |
| 1.4 | 0.005 | 0.111 | 1.157 | 0.014 | 1780 | 59.3 |
| 1.6 | 0.005 | 0.097 | 0.981 | 0.012 | 1480 | 49.6 |
| 1.8 | 0.005 | 0.049 | 0.408 | 0.006 | 950 | 32.1 |
| 2.0 | 0.006 | 0.028 | 0.194 | 0.004 | 555 | 19.1 |
| 2.2 | 0.010 | 0.024 | 0.200 | 0.004 | 447 | 15.7 |
| 2.4 | 0.024 | 0.030 | 0.263 | 0.004 | 518 | 18.5 |
| 2.6 | 0.043 | 0.041 | 0.347 | 0.005 | 652 | 23.6 |
| 2.8 | 0.053 | 0.050 | 0.402 | 0.005 | 794 | 29.2 |
| 3.0 | 0.086 | 0.064 | 0.515 | 0.006 | 888 | 33.1 |
| 3.2 | 0.098 | 0.062 | 0.461 | 0.005 | 859 | 32.6 |
| 3.4 | 0.082 | 0.043 | 0.331 | 0.003 | 749 | 29 |
| 3.6 | 0.094 | 0.036 | 0.322 | 0.003 | 662 | 26.5 |
| 3.8 | 0.125 | 0.047 | 0.266 | 0.002 | 600 | 25.1 |
| 4.0 | 0.124 | 0.040 | 0.220 | 0.002 | 531 | 23 |
| 4.2 | 0.108 | 0.026 | 0.192 | 0.001 | 464 | 20.6 |
| 4.4 | 0.118 | 0.028 | 0.164 | 0.001 | 406 | 18.8 |
| 4.6 | 0.132 | 0.035 | 0.123 | 0.001 | 332 | 16.3 |
| 4.8 | 0.092 | 0.025 | 0.058 | 0.001 | 234 | 12.2 |
| 5.0 | 0.059 | 0.016 | 0.025 | 0.000 | 154 | 8.69 |
| 5.2 | 0.061 | 0.016 | 0.018 | 0.000 | 119 | 7.2 |
| 5.4 | 0.075 | 0.019 | 0.016 | 0.000 | 106 | 6.72 |
| 5.6 | 0.059 | 0.014 | 0.010 | 0.000 | 90.4 | 5.9 |
| 5.8 | 0.047 | 0.010 | 0.006 | 0.000 | 73.7 | 4.93 |
| 6.0 | 0.044 | 0.009 | 0.004 | 0.000 | 64.5 | 4.41 |
| 6.2 | 0.051 | 0.009 | 0.004 | 0.000 | 60.3 | 4.21 |
| 6.4 | 0.045 | 0.007 | 0.003 | 0.000 | 54.5 | 3.85 |
| 6.6 | 0.037 | 0.005 | 0.002 | 0.000 | 46.6 | 3.34 |
| 6.8 | 0.035 | 0.005 | 0.001 | 0.000 | 40.7 | 2.95 |
| 7.0 | 0.033 | 0.004 | 0.001 | 0.000 | 36.9 | 2.7 |
| 7.2 | 0.033 | 0.003 | 0.001 | 0.000 | 32.9 | 2.43 |
| 7.4 | 0.025 | 0.002 | 0.000 | 0.000 | 27.8 | 2.07 |
| 7.6 | 0.023 | 0.001 | 0.000 | 0.000 | 23.2 | 1.74 |
| 7.8 | 0.021 | 0.001 | 0.000 | 0.000 | 19 | 1.43 |
| 8.0 | 0.014 | 0.000 | 0.000 | 0.000 | 13.9 | 1.05 |
| 8.2 | 0.009 | 0.000 | 0.000 | 0.000 | 8.39 | 0.636 |
| 8.4 | 0.002 | 0.000 | 0.000 | 0.000 | 3.86 | 0.293 |
| 33.8 | 0.000 | 0.034 | 0.000 | 0.000 | 255 | 16.9 |
| 34.0 | 0.000 | 0.742 | 0.000 | 0.000 | 458 | 30.3 |

The peaks at 1.5 keV are below. A peak's place in LAK is the energy that has the same share of the electrons above it.

| Phase | Binding energy (eV) | In LAK (eV) | Height (b/eV per atom) | Made of |
| --- | --- | --- | --- | --- |
| Ta | 1.3 ± <0.1 | 1.3 | 1790 | Ta d 92% |
| Ta | 3.1 ± 0.1 | 3.2 | 890 | Ta d 83% |

## YPo, a competing phase

In r²SCAN, on a 10×10×9 mesh, the Fermi level is at 4.1466 eV. The settings and the last cycles are below, and then, as a sample of VASP's projections, those of the highest filled band at the first k-point. The atoms are 1 Y, 1 Po, in that order.

```
ENCUT = 500
ISMEAR = 0
SIGMA = 0.1
METAGGA = R2SCAN
LORBIT = 1
RWIGS = 1.45 1.4

       N       E                     dE             d eps       ncg     rms          rms(c)
DAV:  10    -0.819412905712E+02    0.42762E-05   -0.69283E-06  4760   0.175E-02    0.302E-02
DAV:  11    -0.819412897241E+02    0.84709E-06   -0.18738E-06  3312   0.164E-02
   1 F= -.81941290E+02 E0= -.81934026E+02  d E =-.145273E-01

band    15 # energy    3.11579375 # occ.  2.00000000
ion      s     py     pz     px    dxy    dyz    dz2    dxz  x2-y2  fy3x2   fxyz   fyz2    fz3   fxz2   fzx2    fx3    tot
    1  0.025  0.000  0.000  0.000  0.000  0.000  0.307  0.000  0.000  0.000  0.000  0.000  0.000  0.000  0.000  0.000  0.332
    2  0.020  0.000  0.000  0.000  0.000  0.000  0.025  0.000  0.000  0.003  0.000  0.000  0.000  0.000  0.000  0.000  0.049
tot    0.045  0.000  0.000  0.000  0.000  0.000  0.332  0.000  0.000  0.003  0.000  0.000  0.000  0.000  0.000  0.000  0.380
```

In LAK, on a 10×10×9 mesh, the Fermi level is at 4.3427 eV. The settings and the last cycles are below, and then, as a sample of VASP's projections, those of the highest filled band at the first k-point. The atoms are 1 Y, 1 Po, in that order.

```
ENCUT = 500
ISMEAR = 0
SIGMA = 0.1
METAGGA = LAK
LORBIT = 1
RWIGS = 1.45 1.4

       N       E                     dE             d eps       ncg     rms          rms(c)
DAV:  11     0.689632983037E+02    0.86283E-05   -0.38187E-07  1816   0.862E-03    0.108E-03
DAV:  12     0.689632988505E+02    0.54683E-06   -0.15638E-07  1800   0.659E-03
   1 F= 0.68963299E+02 E0= 0.68970631E+02  d E =-.146641E-01

band    15 # energy    3.28141848 # occ.  2.00000000
ion      s     py     pz     px    dxy    dyz    dz2    dxz  x2-y2  fy3x2   fxyz   fyz2    fz3   fxz2   fzx2    fx3    tot
    1  0.025  0.000  0.000  0.000  0.000  0.000  0.296  0.000  0.000  0.000  0.000  0.000  0.000  0.000  0.000  0.000  0.321
    2  0.022  0.000  0.000  0.000  0.000  0.000  0.024  0.000  0.000  0.003  0.000  0.000  0.000  0.000  0.000  0.000  0.050
tot    0.048  0.000  0.000  0.000  0.000  0.000  0.320  0.000  0.000  0.003  0.000  0.000  0.000  0.000  0.000  0.000  0.371
```

The filled states of r²SCAN, per eV and atom, summed from VASP's projections with a Gaussian of standard deviation 0.15 eV, and the two spectra in barns per eV and atom, are below. Rows with next to no filled states are left out.

| Binding energy (eV) | Y s | Y p | Y d | Po s | Po p | Po d | Po f | At 1.5 keV | At 6 keV |
| --- | --- | --- | --- | --- | --- | --- | --- | --- | --- |
| -0.4 | 0.000 | 0.000 | 0.003 | 0.000 | 0.000 | 0.000 | 0.000 | 32.9 | 0.849 |
| -0.2 | 0.002 | 0.003 | 0.054 | 0.000 | 0.004 | 0.004 | 0.001 | 107 | 2.79 |
| 0.0 | 0.008 | 0.013 | 0.238 | 0.001 | 0.017 | 0.016 | 0.003 | 204 | 5.33 |
| 0.2 | 0.010 | 0.015 | 0.292 | 0.001 | 0.023 | 0.020 | 0.004 | 230 | 6.05 |
| 0.4 | 0.003 | 0.005 | 0.130 | 0.001 | 0.009 | 0.009 | 0.002 | 162 | 4.21 |
| 0.6 | 0.001 | 0.001 | 0.045 | 0.001 | 0.001 | 0.003 | 0.001 | 77.6 | 1.98 |
| 0.8 | 0.001 | 0.000 | 0.018 | 0.001 | 0.000 | 0.001 | 0.000 | 30.6 | 0.767 |
| 1.0 | 0.000 | 0.000 | 0.008 | 0.000 | 0.000 | 0.001 | 0.000 | 12 | 0.316 |
| 1.2 | 0.000 | 0.000 | 0.002 | 0.000 | 0.000 | 0.000 | 0.000 | 6.5 | 0.259 |
| 1.4 | 0.000 | 0.000 | 0.001 | 0.000 | 0.002 | 0.000 | 0.000 | 13.5 | 0.807 |
| 1.6 | 0.000 | 0.000 | 0.006 | 0.000 | 0.017 | 0.000 | 0.000 | 45.1 | 2.83 |
| 1.8 | 0.000 | 0.001 | 0.021 | 0.000 | 0.066 | 0.000 | 0.000 | 120 | 7.59 |
| 2.0 | 0.000 | 0.005 | 0.053 | 0.000 | 0.195 | 0.001 | 0.001 | 236 | 15 |
| 2.2 | 0.000 | 0.011 | 0.076 | 0.000 | 0.318 | 0.001 | 0.001 | 351 | 22.3 |
| 2.4 | 0.001 | 0.013 | 0.084 | 0.001 | 0.351 | 0.002 | 0.001 | 436 | 27.7 |
| 2.6 | 0.002 | 0.014 | 0.105 | 0.001 | 0.406 | 0.003 | 0.001 | 499 | 31.5 |
| 2.8 | 0.003 | 0.018 | 0.119 | 0.002 | 0.451 | 0.003 | 0.001 | 528 | 33.2 |
| 3.0 | 0.004 | 0.018 | 0.115 | 0.003 | 0.429 | 0.004 | 0.001 | 488 | 30.6 |
| 3.2 | 0.004 | 0.015 | 0.056 | 0.003 | 0.257 | 0.003 | 0.000 | 406 | 25.6 |
| 3.4 | 0.005 | 0.018 | 0.045 | 0.004 | 0.261 | 0.003 | 0.000 | 357 | 22.6 |
| 3.6 | 0.005 | 0.020 | 0.054 | 0.005 | 0.286 | 0.003 | 0.000 | 332 | 21 |
| 3.8 | 0.004 | 0.015 | 0.038 | 0.003 | 0.200 | 0.002 | 0.000 | 300 | 19 |
| 4.0 | 0.005 | 0.015 | 0.029 | 0.004 | 0.190 | 0.001 | 0.000 | 296 | 18.9 |
| 4.2 | 0.013 | 0.020 | 0.042 | 0.008 | 0.279 | 0.001 | 0.000 | 329 | 21.2 |
| 4.4 | 0.013 | 0.017 | 0.042 | 0.007 | 0.261 | 0.001 | 0.000 | 360 | 23.3 |
| 4.6 | 0.020 | 0.018 | 0.049 | 0.005 | 0.304 | 0.001 | 0.000 | 380 | 24.7 |
| 4.8 | 0.028 | 0.018 | 0.045 | 0.005 | 0.317 | 0.001 | 0.000 | 371 | 24.2 |
| 5.0 | 0.028 | 0.012 | 0.029 | 0.004 | 0.244 | 0.001 | 0.000 | 310 | 20.4 |
| 5.2 | 0.022 | 0.007 | 0.016 | 0.002 | 0.163 | 0.001 | 0.000 | 220 | 14.6 |
| 5.4 | 0.014 | 0.004 | 0.008 | 0.001 | 0.090 | 0.000 | 0.000 | 133 | 8.89 |
| 5.6 | 0.007 | 0.001 | 0.003 | 0.000 | 0.038 | 0.000 | 0.000 | 68.8 | 4.64 |
| 5.8 | 0.004 | 0.000 | 0.001 | 0.000 | 0.018 | 0.000 | 0.000 | 31.8 | 2.16 |
| 6.0 | 0.002 | 0.000 | 0.000 | 0.000 | 0.007 | 0.000 | 0.000 | 13.2 | 0.908 |
| 6.2 | 0.000 | 0.000 | 0.000 | 0.000 | 0.001 | 0.000 | 0.000 | 4.36 | 0.301 |
| 13.2 | 0.000 | 0.000 | 0.000 | 0.001 | 0.000 | 0.000 | 0.000 | 59.1 | 4.53 |
| 13.4 | 0.000 | 0.001 | 0.001 | 0.063 | 0.000 | 0.000 | 0.000 | 254 | 19.4 |
| 13.6 | 0.001 | 0.007 | 0.006 | 0.574 | 0.000 | 0.000 | 0.000 | 628 | 48 |
| 13.8 | 0.002 | 0.020 | 0.011 | 1.262 | 0.000 | 0.000 | 0.000 | 925 | 70.7 |
| 14.0 | 0.004 | 0.017 | 0.006 | 0.927 | 0.001 | 0.000 | 0.000 | 855 | 65.3 |
| 14.2 | 0.004 | 0.007 | 0.002 | 0.422 | 0.000 | 0.000 | 0.000 | 543 | 41.5 |
| 14.4 | 0.003 | 0.002 | 0.000 | 0.192 | 0.000 | 0.000 | 0.000 | 268 | 20.5 |
| 14.6 | 0.001 | 0.001 | 0.000 | 0.065 | 0.000 | 0.000 | 0.000 | 109 | 8.39 |
| 14.8 | 0.000 | 0.000 | 0.000 | 0.009 | 0.000 | 0.000 | 0.000 | 34.6 | 2.66 |
| 23.8 | 0.000 | 0.008 | 0.000 | 0.000 | 0.000 | 0.000 | 0.000 | 784 | 25 |
| 24.0 | 0.000 | 0.426 | 0.000 | 0.000 | 0.000 | 0.001 | 0.000 | 3220 | 103 |
| 24.2 | 0.000 | 4.037 | 0.000 | 0.002 | 0.002 | 0.005 | 0.000 | 7230 | 231 |
| 24.4 | 0.000 | 7.142 | 0.000 | 0.006 | 0.003 | 0.009 | 0.000 | 8890 | 284 |
| 24.6 | 0.000 | 2.399 | 0.000 | 0.003 | 0.001 | 0.003 | 0.000 | 5990 | 191 |
| 24.8 | 0.000 | 0.153 | 0.000 | 0.000 | 0.000 | 0.000 | 0.000 | 2210 | 70.6 |
| 25.0 | 0.000 | 0.002 | 0.000 | 0.000 | 0.000 | 0.000 | 0.000 | 447 | 14.3 |
| 29.2 | 0.000 | 0.000 | 0.000 | 0.000 | 0.000 | 0.014 | 0.000 | 3320 | 138 |
| 29.4 | 0.000 | 0.000 | 0.000 | 0.000 | 0.000 | 0.774 | 0.000 | 13500 | 563 |
| 29.6 | 0.000 | 0.003 | 0.000 | 0.000 | 0.000 | 7.421 | 0.000 | 29900 | 1250 |
| 29.8 | 0.000 | 0.005 | 0.000 | 0.000 | 0.000 | 12.460 | 0.000 | 35900 | 1490 |
| 30.0 | 0.000 | 0.002 | 0.000 | 0.000 | 0.000 | 3.665 | 0.000 | 23300 | 972 |
| 30.2 | 0.000 | 0.000 | 0.000 | 0.000 | 0.000 | 0.189 | 0.000 | 8240 | 343 |
| 30.4 | 0.000 | 0.000 | 0.000 | 0.000 | 0.000 | 0.002 | 0.000 | 1580 | 65.7 |

The peaks at 1.5 keV are below. A peak's place in LAK is the energy that has the same share of the electrons above it.

| Phase | Binding energy (eV) | In LAK (eV) | Height (b/eV per atom) | Made of |
| --- | --- | --- | --- | --- |
| YPo | 0.1 ± <0.1 | 0.1 | 231 | Y d 52%, Po d 29% |
| YPo | 2.8 ± 0.1 | 2.7 | 528 | Po p 79%, Y d 12% |
| YPo | 4.7 ± 0.1 | 4.6 | 381 | Po p 77% |
| YPo | 13.9 ± <0.1 | 13.9 | 938 | Po s 96% |
| YPo | 24.4 ± 0.1 | 24.5 | 8890 | Y p 100% |
| YPo | 29.8 ± 0.4 | 30.2 | 35900 | Po d 100% |

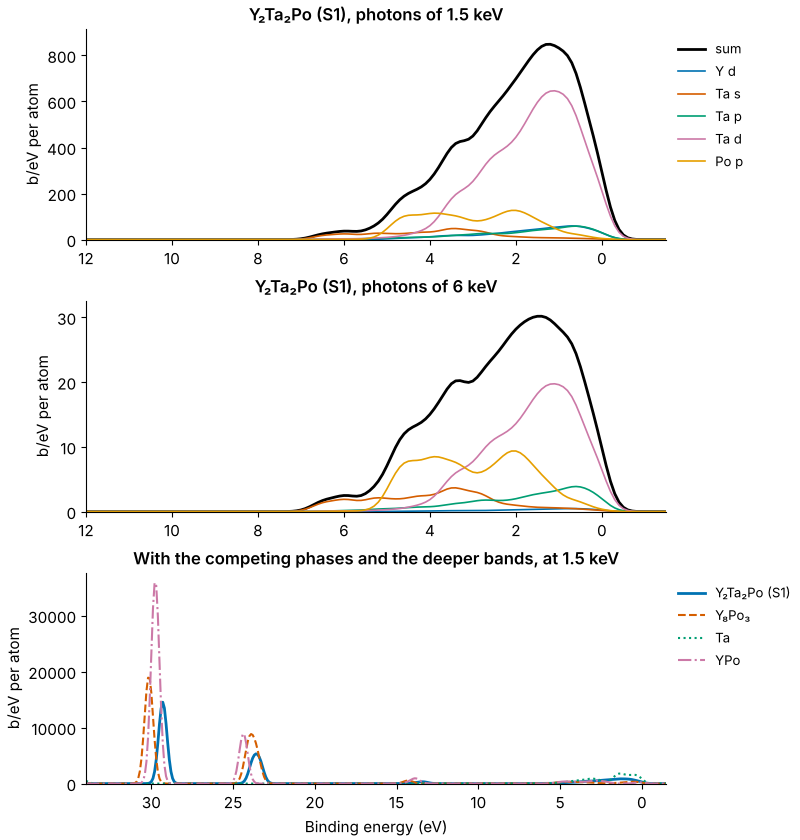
The valence photoemission of Y2Ta2Po (S1) in r²SCAN without spin–orbit coupling, by orbital at two photon energies, and beside its competing phases. Each crystal's energies are counted from its own valence top, or Fermi level if it has no gap, and lines are drawn 0.6 eV wide. The first two panels are scaled to the upper band, so a deeper peak may run off them.

## Wall times

Each is the whole time from the start to the converged result. Like runs can differ several times over from one machine to another.

```
VASP, r²SCAN, valence states, Y2Ta2Po (S1), 10 atoms, 500 eV, 9×6×4 k-points: 15.0 min on 16 virtual CPU cores (Intel(R) Xeon(R) Processor)
VASP, LAK, valence states, Y2Ta2Po (S1), 10 atoms, 500 eV, 9×6×4 k-points: 6.3 min on 16 virtual CPU cores (AMD EPYC)
VASP, r²SCAN, valence states, Y8Po3, 44 atoms, 500 eV, 9×3×2 k-points: 177.4 min on 16 virtual CPU cores (AMD EPYC)
VASP, LAK, valence states, Y8Po3, 44 atoms, 500 eV, 9×3×2 k-points: 194.1 min on 16 virtual CPU cores (AMD EPYC)
VASP, r²SCAN, valence states, Ta, 1 atoms, 500 eV, 16×16×16 k-points: 0.22 min on 16 virtual CPU cores (Intel(R) Xeon(R) Processor)
VASP, LAK, valence states, Ta, 1 atoms, 500 eV, 16×16×16 k-points: 0.27 min on 16 virtual CPU cores (Intel(R) Xeon(R) Processor)
VASP, r²SCAN, valence states, YPo, 2 atoms, 500 eV, 10×10×9 k-points: 0.43 min on 16 virtual CPU cores (Intel(R) Xeon(R) Processor)
VASP, LAK, valence states, YPo, 2 atoms, 500 eV, 10×10×9 k-points: 0.87 min on 16 virtual CPU cores (AMD EPYC)
```
